# The vibrations of Dy3Au4F13

The nominal charges in Dy3Au4F13 are Dy +3, Au +1 and F -1. These are the harmonic vibrations of its low states, in a learned interatomic potential.

## S1, at 0.0 meV/atom

Harmonic phonons, in a supercell of 160 atoms: the mean frequency is 7.28 THz and the highest 18.66 THz.
This small supercell only interpolates most wave vectors, so imaginary modes in it are weak evidence of instability. They came out at q = (0.5, 0, 0.5), 0.37i THz (its cell is too large to follow); q = (0.5, 0, 0), 0.37i THz (its cell is too large to follow).
The zero-point energy is 45.2 meV/atom. The vibrational free energy is -0.3 meV/atom at 300 K and -272.0 at 900 K, with entropies of 3.45 and 6.56 k per atom.

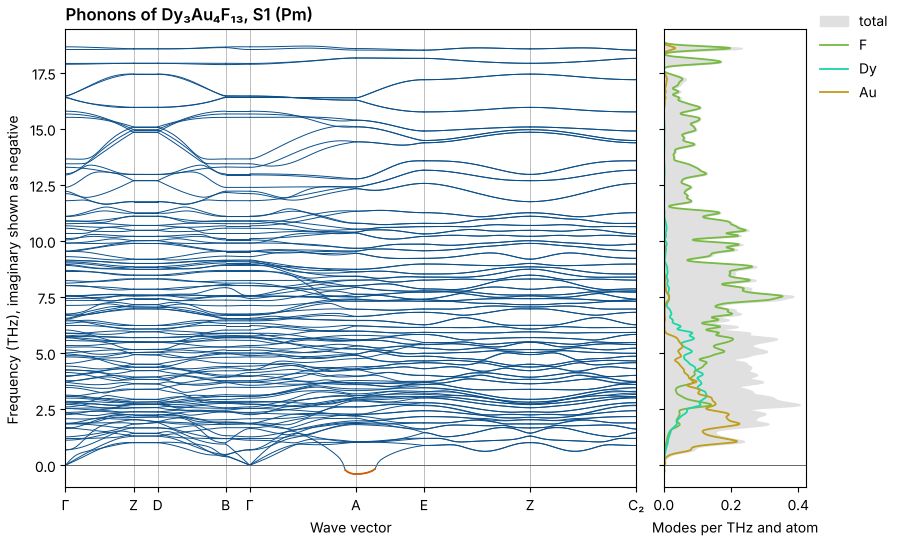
The phonon dispersion of S1, the lowest state, and its density of states by element, from finite displacements in a supercell of 1280 atoms in the learned potential, with no splitting of longitudinal and transverse optical modes at Γ. Branches fall to 0.40i THz, though under 0.05% of the mesh's modes lie below 0.3i THz, so it is dynamically unstable. The top tenth of the frequency range, which ends near 18.7 THz, is 90% F by kinetic energy.

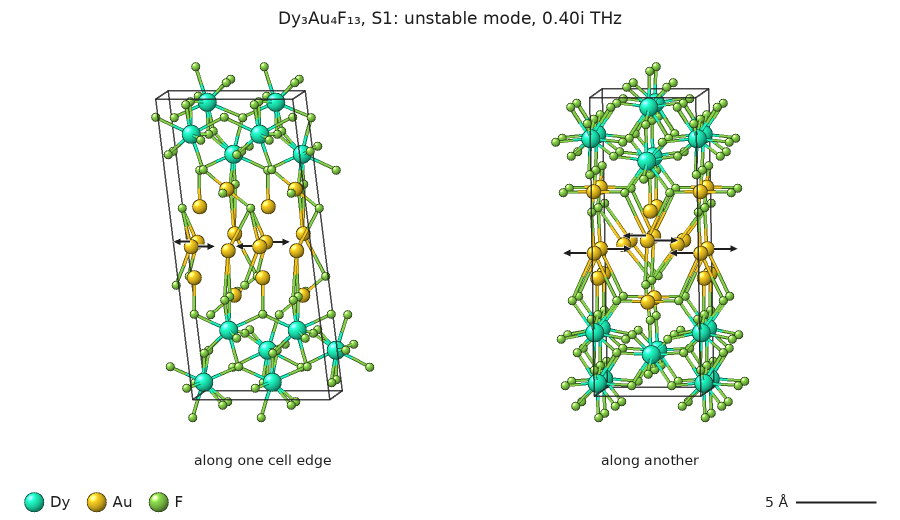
The softest mode of S1 among the wave vectors that the supercell holds, 0.40i THz at q = (0.5, 0, 0) in the primitive cell's axes, which is 100% Au by kinetic energy. Moved along it and relaxed, the structure fell by 0.2 meV/atom. The arrows give the atoms' displacements, much enlarged and seen along two edges of the cell. Those under 15% of the largest are left out.

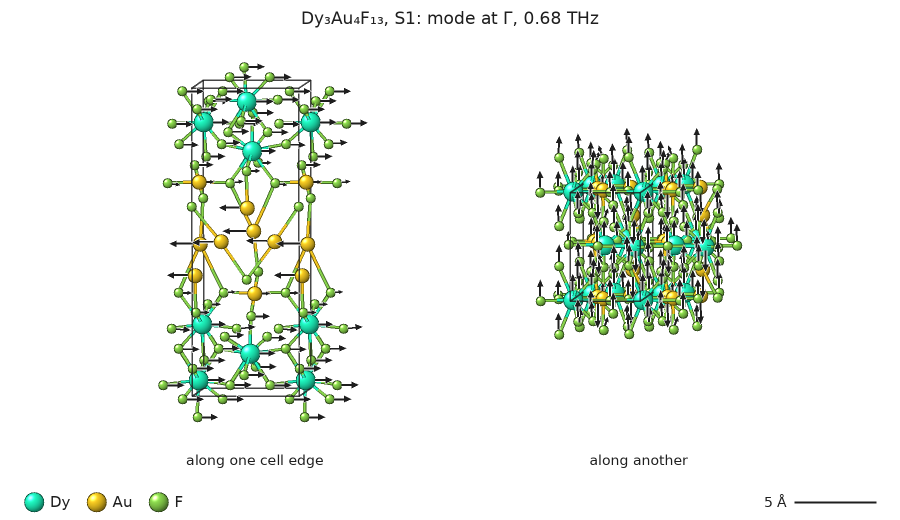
The lowest optical mode at Γ, in S1: 0.68 THz (23 cm⁻¹). By kinetic energy it is 62% Au, 27% Dy and 10% F. The arrows give the atoms' displacements, much enlarged and seen along two edges of the cell. Those under 15% of the largest are left out.

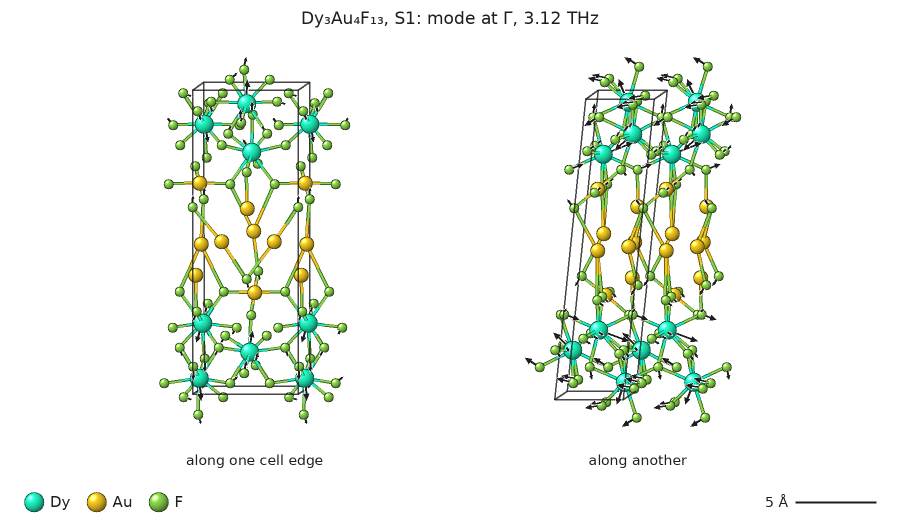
The mode at Γ in which Dy carries most of the motion, in S1: 3.12 THz (104 cm⁻¹). By kinetic energy it is 87% Dy. The arrows give the atoms' displacements, much enlarged and seen along two edges of the cell. Those under 15% of the largest are left out.

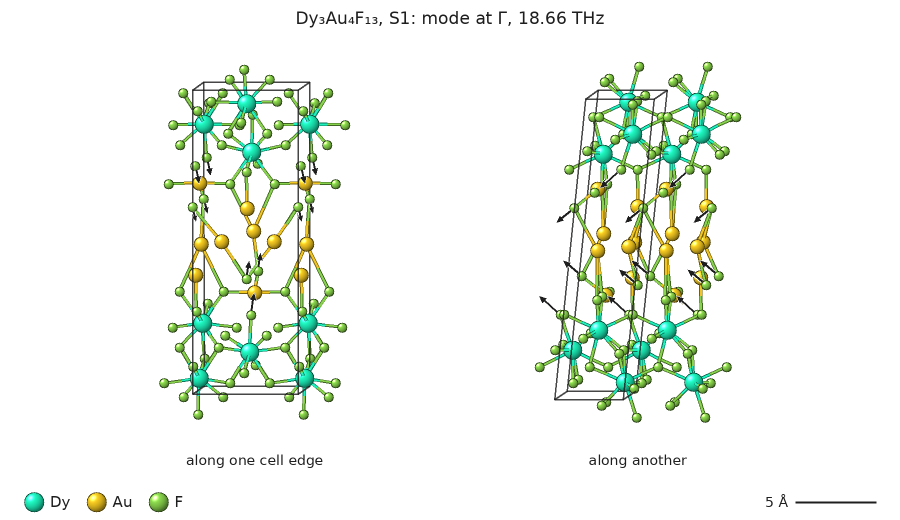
The highest mode at Γ, in S1: 18.66 THz (622 cm⁻¹). By kinetic energy it is 85% F and 15% Au. The arrows give the atoms' displacements, much enlarged and seen along two edges of the cell. Those under 15% of the largest are left out.

## S2, at +7.1 meV/atom

Harmonic phonons, in a supercell of 160 atoms: the mean frequency is 7.31 THz and the highest 18.66 THz.
This small supercell only interpolates most wave vectors, so imaginary modes in it are weak evidence of instability. They came out at q = (0.5, 0, 0), 0.62i THz (its cell is too large to follow); q = (0.5, 0, 0.5), 0.62i THz (its cell is too large to follow).
The zero-point energy is 45.3 meV/atom. The vibrational free energy is -0.0 meV/atom at 300 K and -271.3 at 900 K, with entropies of 3.44 and 6.55 k per atom.

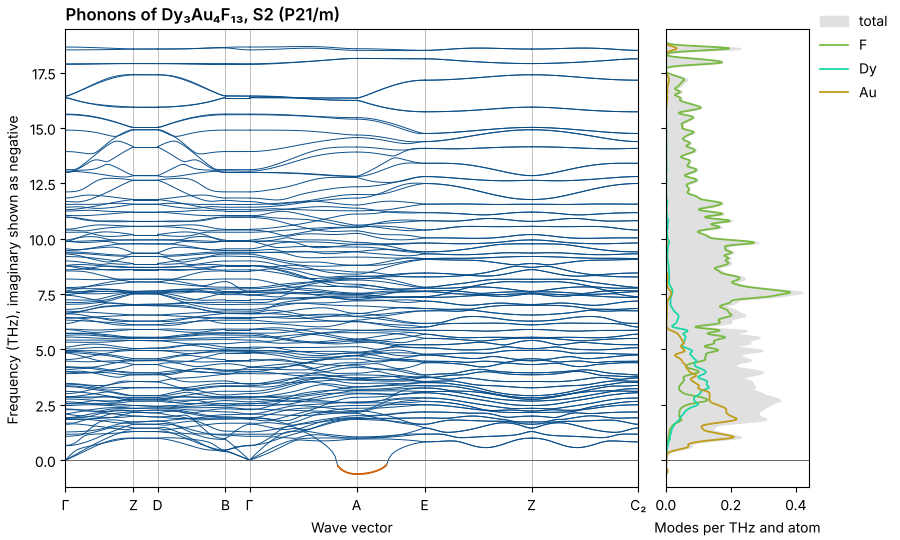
The phonon dispersion of S2, at +7.1 meV/atom, and its density of states by element, from finite displacements in a supercell of 1280 atoms in the learned potential, with no splitting of longitudinal and transverse optical modes at Γ. Branches fall to 0.63i THz, though under 0.05% of the mesh's modes lie below 0.3i THz, so it is dynamically unstable. The top tenth of the frequency range, which ends near 18.7 THz, is 90% F by kinetic energy.

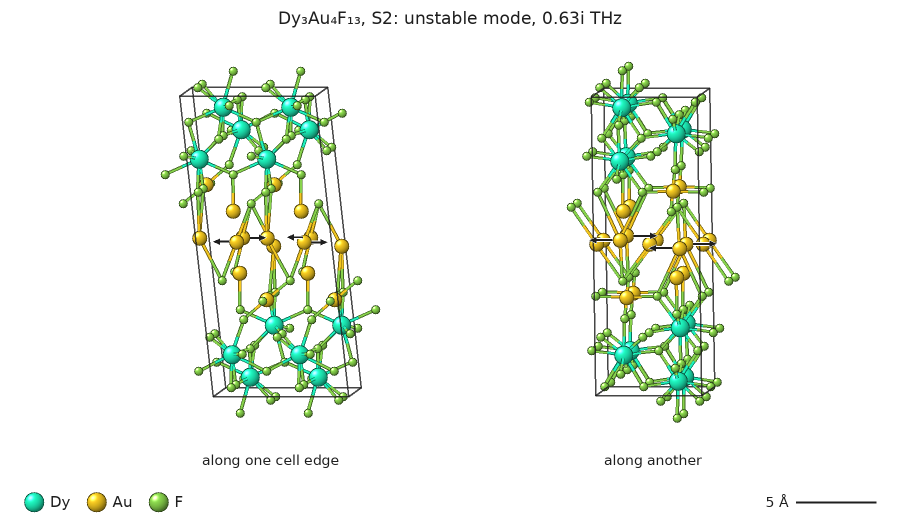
The softest mode of S2 among the wave vectors that the supercell holds, 0.63i THz at q = (0.5, 0, 0) in the primitive cell's axes, which is 100% Au by kinetic energy. Moved along it and relaxed, the structure fell by 0.3 meV/atom. The arrows give the atoms' displacements, much enlarged and seen along two edges of the cell. Those under 15% of the largest are left out.

## S3, at +8.5 meV/atom

Harmonic phonons, in a supercell of 160 atoms: the mean frequency is 7.32 THz and the highest 18.61 THz.
This small supercell only interpolates most wave vectors, so imaginary modes in it are weak evidence of instability. They came out at q = (0.5, 0, 0.5), 0.62i THz (its cell is too large to follow); q = (0.5, 0, 0), 0.62i THz (its cell is too large to follow).
The zero-point energy is 45.4 meV/atom. The vibrational free energy is 0.0 meV/atom at 300 K and -271.2 at 900 K, with entropies of 3.44 and 6.55 k per atom.

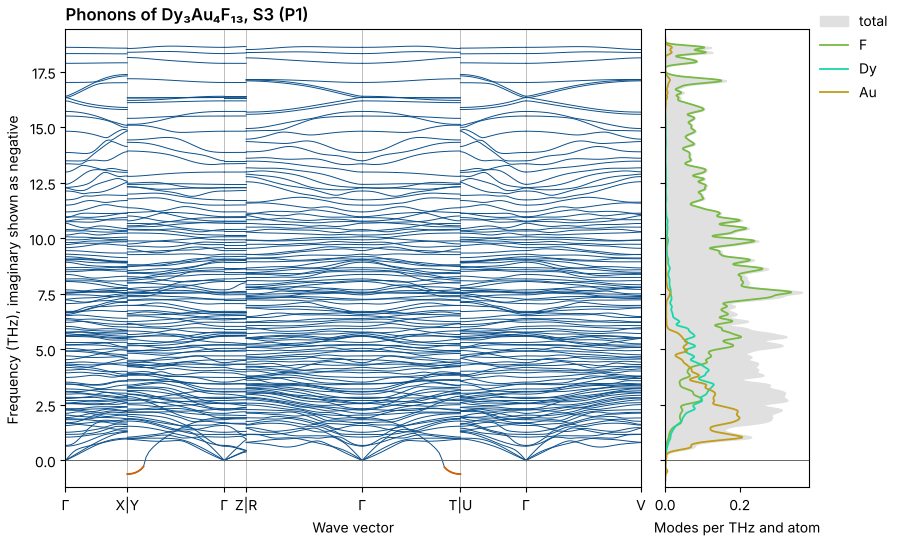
The phonon dispersion of S3, at +8.5 meV/atom, and its density of states by element, from finite displacements in a supercell of 1280 atoms in the learned potential, with no splitting of longitudinal and transverse optical modes at Γ. Branches fall to 0.62i THz, though under 0.05% of the mesh's modes lie below 0.3i THz, so it is dynamically unstable. The top tenth of the frequency range, which ends near 18.7 THz, is 90% F by kinetic energy.

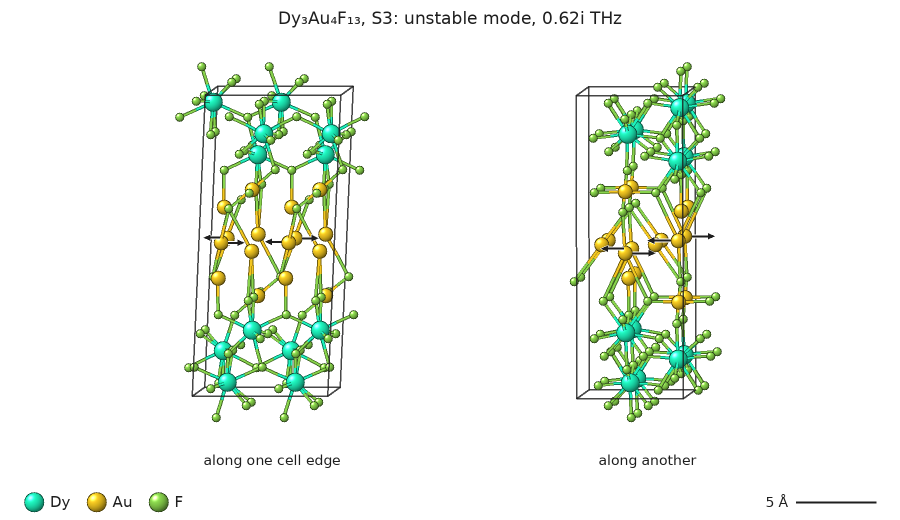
The softest mode of S3 among the wave vectors that the supercell holds, 0.62i THz at q = (0.5, 0, 0) in the primitive cell's axes, which is 100% Au by kinetic energy. Moved along it and relaxed, the structure fell by 0.3 meV/atom. The arrows give the atoms' displacements, much enlarged and seen along two edges of the cell. Those under 15% of the largest are left out.
